# Surface energies, cleavage and equilibrium shape: LuTiFeIrPt, polymorph F3

LuTiFeIrPt is treated as an alloy, with no charges.

## Set-up

The slabs are cut from polymorph F3, in its state S230, as DFT relaxed it. Miller indices refer to the conventional P1 cell with a = 6.520, b = 8.577 and c = 11.984 Å, α = 100.3°, β = 97.9° and γ = 90.0°.

A face's energy γ is what it costs to make a unit of its area, found from a slab with two faces: γ = (E_slab − N e_crystal)/2A, where the slab has N atoms and A is the area of one side. It sets which faces a crystal shows, where it cleaves, and how much small particles or thin films pay for their surface.

The many faces and cuts are ranked first in PET-OMat, an open machine-learned potential trained on PBE and PBE+U, with the D3 dispersion correction added. D3 alone treats Fe as Cu, Ir as Au and Pt as Au. The faces tried are the lattice's densest planes and those whose planes of atoms lie furthest apart. Each is cut between every two planes of atoms, through a plane whose atoms can be shared between the two sides, and along the path that breaks the weakest bonds, which needn't be flat. Every slab has the crystal's own composition. The lowest cuts are relaxed with their middle held, first in their own symmetry and then after a random shake of 0.1 Å.

## The ranking in PET-OMat

| Face | Spacing of lattice planes (Å) | Widest empty space between planes of atoms (Å) | Faces of its kind, with their opposites |
| --- | --- | --- | --- |
| (001) | 11.68 | 2.27 | 2 |
| (010) | 8.44 | 0.54 | 2 |
| (0 1 −1) | 7.51 | 0.87 | 2 |
| (100) | 6.46 | 0.46 | 2 |
| (011) | 6.32 | 0.97 | 2 |
| (1 0 −1) | 6.02 | 0.65 | 2 |
| (101) | 5.34 | 0.78 | 2 |
| (0 1 −2) | 5.27 | 0.54 | 2 |
| (1 −1 0) | 5.19 | 1.21 | 2 |
| (1 1 −1) | 5.07 | 0.82 | 2 |
| (0 4 −1) | 2.14 | 1.98 | 2 |
| (4 0 −1) | 1.63 | 1.37 | 2 |
| (111) | 4.32 | 1.32 | 2 |
| (1 1 −2) | 4.32 | 1.29 | 2 |

(4 0 −1) gave no usable slab, being too large or rejected as below.

For the cuts that were relaxed the program returned the following, with energies in J/m². Each relaxation has at most 90 steps, and a shake is kept only if it gains over 0.02 J/m² and 4%. A result is rejected if an atom moves over 3 Å, atoms come too close, the slab swells by 2.4 Å or its surface energy falls below −0.03 J/m², which may also drop a real reconstruction. Broken bonds are counted for one surface cell, whose area is given. A bond's cutoff is put in the widest gap among that pair's distances in the crystal, between 1.15 and 1.4 times the shortest, which gives 3.13 Å for Fe–Fe, 3.29 Å for Fe–Ir, 3.46 Å for Fe–Lu, 3.20 Å for Fe–Ti, 3.58 Å for Ir–Lu, 3.96 Å for Lu–Lu, 3.48 Å for Lu–Pt, 4.09 Å for Lu–Ti, 3.32 Å for Ir–Ti and 3.33 Å for Pt–Ti.

| Face | Atoms | Area (Å²) | Like sides | Broken bonds | Largest move (Å) | As cut | Relaxed | Shaken |
| --- | --- | --- | --- | --- | --- | --- | --- | --- |
| (001) | 80 | 55.9 | no | 12 Lu–Lu, 4 Lu–Ti, 7 Lu–Pt, 1 Pt–Ti | 0.41 | 1.569 | 1.506 | 1.506 |
| (001) | 80 | 55.9 | no | 6 Lu–Ti, 8 Ir–Lu, 2 Lu–Lu, 2 Lu–Pt, 6 Pt–Ti | 1.46 | 2.209 | 1.969 | 1.969 |
| (001) | 160 | 111.8 | no | 9 Lu–Pt, 10 Pt–Ti, 12 Lu–Ti, 16 Ir–Lu, 4 Lu–Lu | 1.55 | 2.362 | 2.100 | 2.100 |
| (001) | 160 | 111.8 | no | 9 Lu–Pt, 10 Pt–Ti, 12 Lu–Ti, 16 Ir–Lu, 4 Lu–Lu | 1.51 | 2.370 | 2.106 | 2.106 |
| (111) | 120 | 151.3 | no | 8 Lu–Lu, 10 Lu–Pt, 10 Lu–Ti, 5 Ir–Lu, 6 Pt–Ti, 7 Ir–Ti, 8 Fe–Ir, 6 Fe–Ti, 4 Fe–Fe, 2 Fe–Lu | 0.48 | 2.414 | 2.175 | 2.175 |
| (1 1 −2) | 120 | 151.1 | no | 7 Lu–Ti, 10 Lu–Lu, 11 Lu–Pt, 4 Ir–Lu, 5 Pt–Ti, 8 Fe–Ir, 8 Ir–Ti, 6 Fe–Ti, 4 Fe–Fe, 2 Fe–Lu | 0.45 | 2.411 | 2.188 | 2.188 |
| (1 1 −1) | 80 | 128.8 | no | 6 Fe–Ti, 8 Fe–Ir, 4 Fe–Fe, 2 Fe–Lu, 8 Ir–Ti, 4 Ir–Lu, 4 Pt–Ti, 5 Lu–Ti, 8 Lu–Pt, 7 Lu–Lu | 0.50 | 2.443 | 2.195 | 2.195 |
| (1 1 −2) | 120 | 151.1 | no | 8 Lu–Ti, 11 Lu–Pt, 9 Lu–Lu, 5 Ir–Lu, 5 Pt–Ti, 7 Ir–Ti, 8 Fe–Ir, 5 Fe–Fe, 8 Fe–Ti | 0.53 | 2.450 | 2.204 | 2.204 |
| (1 1 −1) | 80 | 128.8 | no | 6 Fe–Ti, 7 Ir–Ti, 7 Lu–Ti, 5 Pt–Ti, 5 Ir–Lu, 8 Fe–Ir, 7 Lu–Pt, 6 Lu–Lu, 2 Fe–Lu, 4 Fe–Fe | 0.50 | 2.446 | 2.216 | 2.216 |
| (111) | 120 | 151.3 | no | 11 Lu–Lu, 4 Ir–Lu, 5 Lu–Ti, 12 Lu–Pt, 4 Pt–Ti, 8 Fe–Ir, 5 Fe–Fe, 8 Fe–Ti, 8 Ir–Ti | 0.78 | 2.447 | 2.218 | 2.218 |
| (1 −1 0) | 80 | 125.8 | no | 8 Lu–Pt, 4 Pt–Ti, 6 Lu–Ti, 7 Lu–Lu, 5 Ir–Lu, 4 Fe–Fe, 8 Fe–Ir, 6 Fe–Ti, 2 Fe–Lu, 7 Ir–Ti | 0.37 | 2.465 | 2.229 | 2.229 |
| (1 1 −1) | 160 | 257.7 | no | 16 Fe–Ir, 10 Fe–Fe, 13 Fe–Ti, 3 Fe–Lu, 14 Ir–Ti, 14 Lu–Ti, 10 Pt–Ti, 10 Ir–Lu, 14 Lu–Pt, 12 Lu–Lu | 1.06 | 2.486 | 2.244 | 2.244 |
| (1 −1 0) | 80 | 125.8 | no | 8 Fe–Ir, 8 Ir–Ti, 4 Ir–Lu, 6 Fe–Ti, 5 Lu–Ti, 4 Pt–Ti, 2 Fe–Lu, 7 Lu–Lu, 8 Lu–Pt, 4 Fe–Fe | 0.37 | 2.490 | 2.245 | 2.245 |
| (1 1 −1) | 160 | 257.7 | no | 16 Fe–Ir, 10 Fe–Fe, 13 Fe–Ti, 3 Fe–Lu, 14 Ir–Ti, 14 Lu–Ti, 10 Pt–Ti, 10 Ir–Lu, 14 Lu–Pt, 12 Lu–Lu | 0.70 | 2.487 | 2.251 | 2.251 |
| (1 −1 0) | 160 | 251.5 | no | 20 Lu–Pt, 7 Pt–Ti, 12 Lu–Ti, 14 Lu–Lu, 10 Ir–Lu, 8 Fe–Fe, 16 Fe–Ir, 12 Fe–Ti, 4 Fe–Lu, 14 Ir–Ti | 0.73 | 2.541 | 2.264 | 2.264 |
| (1 0 −1) | 160 | 217.0 | no | 8 Fe–Fe, 16 Fe–Ir, 6 Fe–Ti, 2 Fe–Lu, 18 Lu–Lu, 18 Lu–Pt, 16 Lu–Ti, 12 Ir–Lu, 12 Ir–Ti, 6 Pt–Ti | 0.54 | 2.555 | 2.290 | 2.290 |
| (1 0 −1) | 80 | 108.5 | no | 1 Fe–Lu, 8 Fe–Ir, 4 Fe–Fe, 3 Fe–Ti, 9 Lu–Lu, 9 Lu–Pt, 8 Lu–Ti, 6 Ir–Lu, 6 Ir–Ti, 3 Pt–Ti | 0.52 | 2.557 | 2.297 | 2.297 |
| (1 −1 0) | 80 | 125.8 | no | 8 Fe–Ir, 7 Ir–Ti, 5 Ir–Lu, 8 Fe–Ti, 7 Lu–Ti, 5 Pt–Ti, 5 Fe–Fe, 7 Lu–Pt, 6 Lu–Lu | 0.50 | 2.536 | 2.300 | 2.300 |
| (1 0 −1) | 80 | 108.5 | no | 4 Fe–Fe, 8 Fe–Ir, 3 Fe–Ti, 1 Fe–Lu, 9 Lu–Lu, 9 Lu–Pt, 8 Lu–Ti, 6 Ir–Lu, 6 Ir–Ti, 3 Pt–Ti | 0.53 | 2.553 | 2.301 | 2.301 |
| (101) | 160 | 244.4 | no | 16 Fe–Ir, 8 Fe–Fe, 6 Fe–Ti, 2 Fe–Lu, 20 Lu–Ti, 12 Ir–Lu, 14 Lu–Lu, 24 Lu–Pt, 12 Ir–Ti, 8 Pt–Ti | 0.66 | 2.597 | 2.302 | 2.302 |
| (101) | 80 | 122.2 | no | 1 Fe–Lu, 10 Lu–Ti, 6 Ir–Lu, 7 Lu–Lu, 12 Lu–Pt, 3 Fe–Ti, 6 Ir–Ti, 4 Pt–Ti, 8 Fe–Ir, 4 Fe–Fe | 0.64 | 2.596 | 2.303 | 2.303 |
| (101) | 80 | 122.2 | no | 8 Fe–Ir, 4 Fe–Fe, 3 Fe–Ti, 1 Fe–Lu, 10 Lu–Ti, 6 Ir–Lu, 7 Lu–Lu, 12 Lu–Pt, 6 Ir–Ti, 4 Pt–Ti | 0.52 | 2.597 | 2.304 | 2.304 |
| (101) | 160 | 244.4 | no | 16 Fe–Ir, 9 Fe–Fe, 7 Fe–Ti, 1 Fe–Lu, 20 Lu–Ti, 12 Ir–Lu, 14 Lu–Lu, 24 Lu–Pt, 12 Ir–Ti, 8 Pt–Ti | 0.54 | 2.612 | 2.314 | 2.314 |
| (1 0 −1) | 160 | 217.0 | no | 1 Fe–Lu, 16 Fe–Ir, 9 Fe–Fe, 7 Fe–Ti, 18 Lu–Lu, 18 Lu–Pt, 16 Lu–Ti, 12 Ir–Lu, 12 Ir–Ti, 6 Pt–Ti | 0.49 | 2.576 | 2.320 | 2.320 |
| (010) | 80 | 77.4 | no | 3 Fe–Lu, 4 Fe–Ir, 4 Fe–Fe, 5 Fe–Ti, 4 Lu–Ti, 6 Ir–Ti, 8 Lu–Pt, 2 Ir–Lu, 5 Lu–Lu | 0.71 | 2.701 | 2.344 | 2.344 |
| (010) | 80 | 77.4 | no | 10 Lu–Pt, 3 Lu–Ti, 6 Ir–Ti, 3 Fe–Ti, 1 Fe–Lu, 2 Ir–Lu, 5 Lu–Lu, 4 Fe–Ir, 4 Fe–Fe | 1.05 | 2.706 | 2.351 | 2.351 |
| (0 4 −1) | 200 | 304.5 | no | 28 Lu–Pt, 4 Pt–Ti, 4 Ir–Lu, 16 Fe–Ir, 28 Ir–Ti, 14 Lu–Lu, 16 Lu–Ti, 16 Fe–Fe, 14 Fe–Ti, 2 Fe–Lu | 0.48 | 2.611 | 2.368 | 2.368 |
| (100) | 80 | 101.1 | no | 9 Lu–Pt, 3 Pt–Ti, 7 Lu–Lu, 2 Lu–Ti, 5 Ir–Lu, 1 Fe–Lu, 3 Fe–Ti, 7 Ir–Ti, 4 Fe–Fe, 4 Fe–Ir | 0.60 | 2.683 | 2.372 | 2.372 |
| (010) | 160 | 154.8 | no | 20 Lu–Pt, 2 Pt–Ti, 6 Lu–Ti, 12 Ir–Ti, 6 Fe–Ti, 2 Fe–Lu, 4 Ir–Lu, 10 Lu–Lu, 8 Fe–Ir, 8 Fe–Fe | 1.11 | 2.703 | 2.373 | 2.373 |
| (100) | 80 | 101.1 | no | 8 Fe–Ir, 4 Fe–Fe, 3 Fe–Ti, 6 Ir–Ti, 6 Ir–Lu, 9 Lu–Pt, 3 Pt–Ti, 7 Lu–Lu, 2 Lu–Ti, 1 Fe–Lu | 0.63 | 2.718 | 2.374 | 2.374 |
| (010) | 160 | 154.8 | no | 7 Lu–Ti, 12 Ir–Ti, 2 Pt–Ti, 8 Fe–Ti, 4 Fe–Lu, 4 Ir–Lu, 10 Lu–Lu, 18 Lu–Pt, 8 Fe–Ir, 8 Fe–Fe | 0.94 | 2.703 | 2.374 | 2.374 |
| (100) | 80 | 101.1 | no | 6 Ir–Ti, 6 Fe–Ir, 6 Ir–Lu, 9 Lu–Pt, 3 Pt–Ti, 7 Lu–Lu, 2 Lu–Ti, 1 Fe–Lu, 3 Fe–Ti, 4 Fe–Fe | 0.63 | 2.681 | 2.375 | 2.375 |
| (100) | 160 | 202.3 | no | 12 Ir–Ti, 12 Fe–Ir, 12 Ir–Lu, 18 Lu–Pt, 6 Pt–Ti, 14 Lu–Lu, 4 Lu–Ti, 2 Fe–Lu, 6 Fe–Ti, 8 Fe–Fe | 0.63 | 2.681 | 2.375 | 2.375 |
| (010) | 80 | 77.4 | no | 3 Lu–Ti, 6 Ir–Ti, 2 Pt–Ti, 3 Fe–Ti, 1 Fe–Lu, 2 Ir–Lu, 5 Lu–Lu, 10 Lu–Pt, 4 Fe–Ir, 4 Fe–Fe | 0.92 | 2.704 | 2.398 | 2.398 |
| (100) | 80 | 101.1 | no | 1 Fe–Lu, 6 Lu–Ti, 5 Ir–Lu, 7 Lu–Lu, 7 Lu–Pt, 3 Fe–Ti, 7 Ir–Ti, 5 Pt–Ti, 4 Fe–Fe, 4 Fe–Ir | 0.50 | 2.675 | 2.408 | 2.408 |
| (0 4 −1) | 200 | 304.5 | no | 6 Ir–Lu, 17 Lu–Lu, 14 Lu–Ti, 33 Lu–Pt, 13 Fe–Ti, 26 Ir–Ti, 3 Pt–Ti, 16 Fe–Fe, 16 Fe–Ir, 3 Fe–Lu | 1.21 | 2.685 | 2.408 | 2.408 |
| (0 1 −1) | 80 | 86.9 | no | 5 Lu–Lu, 7 Lu–Pt, 5 Lu–Ti, 6 Ir–Lu, 8 Ir–Ti, 4 Fe–Ir, 2 Pt–Ti, 5 Fe–Ti, 3 Fe–Lu, 4 Fe–Fe | 0.72 | 2.933 | 2.500 | 2.500 |
| (011) | 80 | 103.3 | no | 3 Fe–Lu, 4 Fe–Ir, 4 Fe–Fe, 5 Fe–Ti, 6 Ir–Ti, 10 Ir–Lu, 11 Lu–Pt, 1 Pt–Ti, 7 Lu–Ti, 2 Lu–Lu | 0.58 | 2.847 | 2.508 | 2.508 |
| (011) | 160 | 206.7 | no | 12 Ir–Ti, 12 Fe–Ir, 16 Ir–Lu, 6 Fe–Lu, 8 Fe–Fe, 10 Fe–Ti, 22 Lu–Pt, 2 Pt–Ti, 14 Lu–Ti, 4 Lu–Lu | 0.58 | 2.868 | 2.515 | 2.515 |
| (011) | 160 | 206.7 | no | 4 Fe–Lu, 8 Fe–Ir, 8 Fe–Fe, 12 Fe–Ti, 12 Ir–Ti, 20 Ir–Lu, 22 Lu–Pt, 2 Pt–Ti, 14 Lu–Ti, 4 Lu–Lu | 0.73 | 2.880 | 2.524 | 2.524 |
| (0 1 −2) | 80 | 124.0 | no | 12 Lu–Pt, 6 Lu–Ti, 6 Ir–Lu, 10 Lu–Lu, 8 Pt–Ti, 5 Fe–Ti, 6 Ir–Ti, 4 Fe–Fe, 8 Fe–Ir, 3 Fe–Lu | 0.75 | 2.877 | 2.526 | 2.526 |
| (0 1 −2) | 80 | 124.0 | no | 5 Fe–Ti, 6 Ir–Ti, 10 Lu–Ti, 5 Pt–Ti, 4 Fe–Fe, 8 Fe–Ir, 3 Fe–Lu, 10 Ir–Lu, 2 Lu–Lu, 11 Lu–Pt | 0.66 | 2.833 | 2.526 | 2.526 |
| (011) | 160 | 206.7 | no | 12 Ir–Ti, 12 Fe–Ir, 16 Ir–Lu, 6 Fe–Lu, 8 Fe–Fe, 10 Fe–Ti, 22 Lu–Pt, 2 Pt–Ti, 14 Lu–Ti, 4 Lu–Lu | 0.55 | 2.881 | 2.527 | 2.527 |
| (0 1 −1) | 80 | 86.9 | no | 1 Pt–Ti, 11 Lu–Pt, 3 Fe–Ti, 6 Ir–Ti, 6 Lu–Ti, 2 Lu–Lu, 6 Ir–Lu, 4 Fe–Ir, 4 Fe–Fe, 1 Fe–Lu | 0.71 | 2.899 | 2.533 | 2.533 |
| (0 1 −2) | 160 | 248.0 | no | 21 Lu–Pt, 13 Pt–Ti, 10 Fe–Ti, 12 Ir–Ti, 20 Lu–Ti, 8 Fe–Fe, 16 Fe–Ir, 6 Fe–Lu, 20 Ir–Lu, 4 Lu–Lu | 0.89 | 2.876 | 2.548 | 2.548 |
| (0 1 −2) | 80 | 124.0 | no | 3 Pt–Ti, 13 Lu–Pt, 10 Ir–Lu, 6 Ir–Ti, 8 Fe–Ir, 4 Lu–Lu, 8 Lu–Ti, 4 Fe–Fe, 8 Fe–Ti | 0.63 | 2.865 | 2.550 | 2.550 |
| (0 1 −1) | 80 | 86.9 | no | 4 Fe–Ti, 6 Ir–Ti, 2 Lu–Ti, 4 Pt–Ti, 8 Fe–Ir, 2 Ir–Lu, 10 Lu–Pt, 5 Lu–Lu, 4 Fe–Fe | 0.83 | 2.917 | 2.551 | 2.551 |
| (0 1 −1) | 80 | 86.9 | no | 10 Lu–Pt, 4 Pt–Ti, 4 Fe–Fe, 8 Fe–Ir, 3 Fe–Ti, 1 Fe–Lu, 6 Ir–Ti, 2 Lu–Ti, 2 Ir–Lu, 5 Lu–Lu | 0.85 | 2.930 | 2.579 | 2.579 |
| (0 1 −2) | 80 | 124.0 | no | 2 Pt–Ti, 18 Lu–Pt, 10 Lu–Ti, 14 Lu–Lu, 6 Ir–Lu, 6 Ir–Ti, 3 Fe–Ti, 4 Fe–Ir, 4 Fe–Fe, 1 Fe–Lu | 0.51 | 2.750 | 2.589 | 2.589 |
| (0 4 −1) | 200 | 304.5 | no | 31 Ir–Ti, 18 Fe–Ir, 11 Ir–Lu, 16 Fe–Fe, 15 Fe–Ti, 1 Fe–Lu, 17 Lu–Lu, 14 Lu–Ti, 30 Lu–Pt, 2 Pt–Ti | 2.57 | 2.869 | 2.605 | 2.605 |
| (011) | 80 | 103.3 | no | 15 Lu–Pt, 1 Pt–Ti, 6 Ir–Lu, 9 Lu–Lu, 7 Lu–Ti, 1 Fe–Lu, 6 Ir–Ti, 3 Fe–Ti, 4 Fe–Ir, 4 Fe–Fe | 0.48 | 2.890 | 2.640 | 2.640 |
| (0 4 −1) | 200 | 304.5 | no | 12 Fe–Ti, 15 Lu–Ti, 24 Ir–Ti, 1 Pt–Ti, 41 Lu–Pt, 4 Fe–Lu, 12 Ir–Lu, 17 Lu–Lu, 16 Fe–Ir, 16 Fe–Fe | 0.83 | 2.888 | 2.723 | 2.723 |

A face's best cut is its lowest, though a tie within 5% goes to one with like sides, and then to the one with fewest atoms. The whole ranking took 7 minutes on a machine with 16 CPU cores.

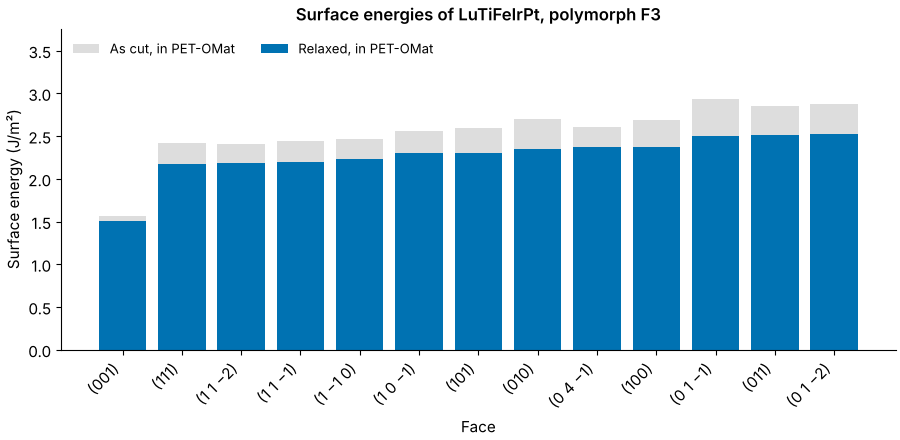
The energy of each face's best cut, before and after relaxing in PET-OMat.

## The equilibrium shape

By Wulff's construction, the shape of least surface energy for its volume has each face at a distance from the centre in proportion to its γ. A face whose plane lies outside the others' doesn't appear. Where a slab's sides differ, both get their mean energy.

| Face | γ (J/m²) | Share of the area |
| --- | --- | --- |
| (001) | 1.506 | 34% |
| (111) | 2.175 | 8% |
| (1 1 −2) | 2.188 | 5% |
| (1 1 −1) | 2.195 | 8% |
| (1 −1 0) | 2.229 | 15% |
| (1 0 −1) | 2.297 | 6% |
| (101) | 2.303 | 4% |
| (010) | 2.344 | 8% |
| (0 4 −1) | 2.368 | 5% |
| (100) | 2.372 | 3% |
| (0 1 −1) | 2.500 | 4% |
| (011) | 2.508 | 1% |
| (0 1 −2) | 2.526 | none |

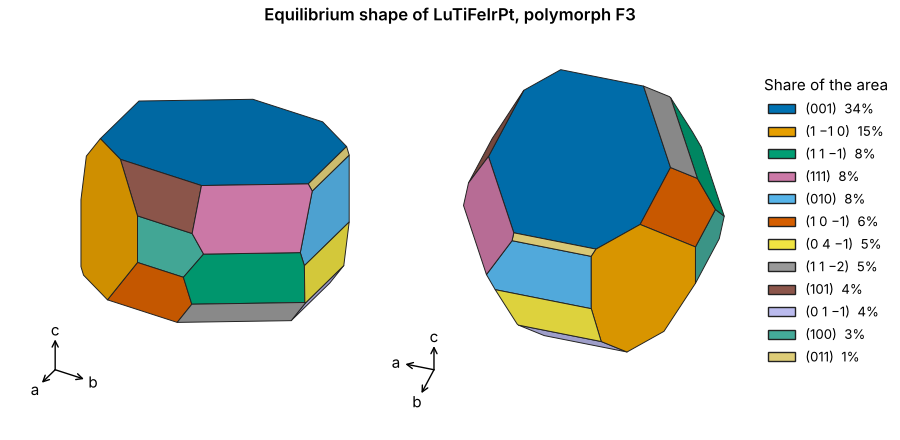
The equilibrium shape by Wulff's construction from PET-OMat's surface energies, seen from two directions. Faces that symmetry makes equal share a colour with their opposites, and the arrows are the cell's edges. It lacks (4 0 −1), which gave no usable slab.

The mean over the area is Σ share × γ = 2.014 J/m², and the faces' spread about it is 18% of that. With the distances in units of γ, the shape has an area of 70.77 and a volume of 47.51, so its shape factor A/V^(2/3) is 5.40, against (36π)^(1/3) = 4.84 for a sphere. The crystal has 16.32 Å³ an atom, so a particle whose volume is that of a cube of side L has a surface energy per atom of 125.70 meV/Å² × 5.40 × 16.32 Å³/L, which is 221 meV for 5 nm, 55 meV for 20 nm and 11 meV for 100 nm.

## The slabs' thickness

Low cuts are relaxed again in PET-OMat, and then with more repeats and a deeper skin of free atoms. They aren't shaken, so they can lie above the ranking's values. It returned:

| Face | Atoms | Thickness (Å) | Energy (eV) | Crystal's energy per atom (eV) | γ (J/m²) |
| --- | --- | --- | --- | --- | --- |
| (001) | 80 | 21.08 | −664.7068 | −8.440214 | 1.5057 |
| (001) | 120 | 32.75 | −1002.3468 | −8.440214 | 1.5012 |

## Result

No slab was finished in DFT. In PET-OMat the lowest face is (001) at 1.51 J/m². Its cut breaks 12 Lu–Lu bonds, 4 Lu–Ti bonds, 7 Lu–Pt bonds and 1 Pt–Ti bond in each surface cell. Making two such faces takes 2γ = 3.01 J/m², or 188 meV/Å². In PET-OMat the 13 faces run from 1.51 to 2.53 J/m².

By PET-OMat's energies the equilibrium crystal has the most area on (001) (34% of its area), (1 −1 0) (15%) and (1 1 −1) (8%), with a mean of 2.01 J/m².

## Limits

The faces are clean, in vacuum and at 0 K, and have the crystal's own composition. A rearrangement that one shake missed, a reconstruction in a larger cell, another termination or adsorbed molecules could lower them. The shape lacks (4 0 −1), which gave no usable slab and might take a share of it. (001) has no DFT value, since its run didn't finish. PET-OMat's values have no error bar, and it has no explicit spins, though this crystal is a magnet. Spin–orbit coupling is left out, though it is strong in Ir and Pt.
